# Thermoelectric transport: Np5Ge4F28, polymorph S11

The bands are VASP's, in r²SCAN, with a Hubbard U where the polymorph has one.

The nominal charges in Np5Ge4F28 are Np +4, Ge +2 and F -1.

## Thermoelectric transport in Np5Ge4F28 (S11)

The values are those of state S11, which stands for the polymorph. The bands, and any rates of scattering, are those of the calculation of the carriers.

### From the bands alone

The Seebeck coefficient S is the mean entropy that a carrier takes with it, over its charge. It depends on how the time between collisions changes with energy, and not on its size, so with few carriers, all of one kind, the bands nearly settle it. Rigid bands are filled to each doping. Two simple models show how much it hangs on the scattering: one time for all carriers, and a rate in proportion to the density of states, as sound waves give. σ/τ is the conductivity for each second of that one time. A mean S is tr(σS)/tr σ, in which each direction counts by its conductivity, so off-diagonal terms can put it outside the three entries shown. The second model's rate can turn the sign of S, which is that model's doing and no prediction. Where heat excites about as many carriers as the doping gives, electrons and holes cancel in S, which then hangs on the gap and on the ratio of their times.

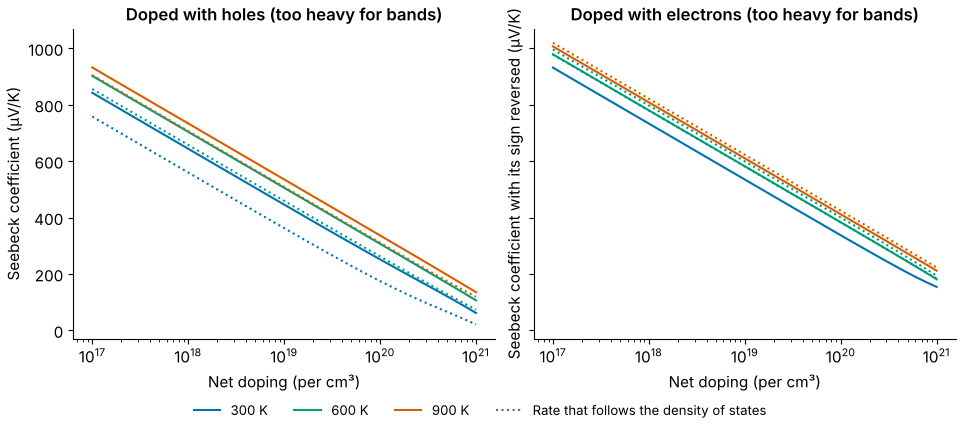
The Seebeck coefficient of Np5Ge4F28 (S11) from its bands alone, for grains side by side. Solid lines give every carrier the same time between collisions, and dotted ones a rate of scattering in proportion to the density of states. Where the carriers are too heavy for bands, the values are only formal.

With holes, which are too heavy for band transport, so that these are formal values, BoltzTraP2's sums give the following, with S in μV/K:

| T (K) | Net doping per cm³ | Fermi level into the band (eV) | S xx | S yy | S zz | Mean S | Mean S in the second model | σ/τ (S/(m s)) |
| --- | --- | --- | --- | --- | --- | --- | --- | --- |
| 300 | 10¹⁷ | −0.192 | +799 | +850 | +842 | +842 | +758 | 4.82×10¹⁴ |
| 300 | 3×10¹⁷ | −0.163 | +704 | +755 | +747 | +748 | +663 | 1.45×10¹⁵ |
| 300 | 10¹⁸ | −0.132 | +600 | +652 | +643 | +644 | +560 | 4.82×10¹⁵ |
| 300 | 3×10¹⁸ | −0.104 | +506 | +557 | +549 | +549 | +465 | 1.44×10¹⁶ |
| 300 | 10¹⁹ | −0.072 | +403 | +454 | +445 | +446 | +362 | 4.79×10¹⁶ |
| 300 | 3×10¹⁹ | −0.043 | +310 | +360 | +352 | +352 | +270 | 1.42×10¹⁷ |
| 300 | 10²⁰ | −0.010 | +211 | +259 | +250 | +252 | +175 | 4.55×10¹⁷ |
| 300 | 3×10²⁰ | +0.025 | +131 | +168 | +158 | +162 | +98 | 1.23×10¹⁸ |
| 300 | 10²¹ | +0.074 | +65 | +66 | +52 | +61 | +21 | 2.91×10¹⁸ |
| 600 | 10¹⁷ | −0.454 | +902 | +907 | +892 | +902 | +856 | 2.50×10¹⁴ |
| 600 | 3×10¹⁷ | −0.397 | +807 | +813 | +798 | +808 | +761 | 7.51×10¹⁴ |
| 600 | 10¹⁸ | −0.335 | +704 | +709 | +694 | +704 | +657 | 2.50×10¹⁵ |
| 600 | 3×10¹⁸ | −0.278 | +609 | +614 | +599 | +609 | +563 | 7.50×10¹⁵ |
| 600 | 10¹⁹ | −0.216 | +506 | +510 | +495 | +505 | +459 | 2.49×10¹⁶ |
| 600 | 3×10¹⁹ | −0.158 | +411 | +416 | +401 | +411 | +365 | 7.43×10¹⁶ |
| 600 | 10²⁰ | −0.095 | +309 | +312 | +296 | +307 | +262 | 2.41×10¹⁷ |
| 600 | 3×10²⁰ | −0.034 | +220 | +217 | +200 | +212 | +170 | 6.74×10¹⁷ |
| 600 | 10²¹ | +0.042 | +130 | +111 | +89 | +106 | +73 | 1.76×10¹⁸ |
| 900 | 10¹⁷ | −0.731 | +945 | +938 | +916 | +932 | +905 | 1.62×10¹⁴ |
| 900 | 3×10¹⁷ | −0.646 | +851 | +843 | +821 | +837 | +810 | 4.85×10¹⁴ |
| 900 | 10¹⁸ | −0.553 | +747 | +740 | +717 | +734 | +707 | 1.62×10¹⁵ |
| 900 | 3×10¹⁸ | −0.467 | +652 | +645 | +623 | +639 | +612 | 4.85×10¹⁵ |
| 900 | 10¹⁹ | −0.374 | +548 | +541 | +519 | +535 | +508 | 1.61×10¹⁶ |
| 900 | 3×10¹⁹ | −0.288 | +454 | +446 | +424 | +440 | +414 | 4.81×10¹⁶ |
| 900 | 10²⁰ | −0.194 | +351 | +343 | +319 | +336 | +311 | 1.58×10¹⁷ |
| 900 | 3×10²⁰ | −0.105 | +258 | +247 | +223 | +241 | +217 | 4.48×10¹⁷ |
| 900 | 10²¹ | +0.003 | +157 | +142 | +112 | +135 | +119 | 1.24×10¹⁸ |

With four different tenths of the k-points left out of the fit, the mean S at 300 K and 10¹⁹ holes per cm³ is +446.0, +445.8, +445.8 and +445.9.

With electrons, which are too heavy for band transport, so that these are formal values, BoltzTraP2's sums give the following, with S in μV/K:

| T (K) | Net doping per cm³ | Fermi level into the band (eV) | S xx | S yy | S zz | Mean S | Mean S in the second model | σ/τ (S/(m s)) |
| --- | --- | --- | --- | --- | --- | --- | --- | --- |
| 300 | 10¹⁷ | −0.255 | −947 | −932 | −930 | −932 | −978 | 5.32×10¹¹ |
| 300 | 3×10¹⁷ | −0.227 | −852 | −837 | −836 | −837 | −884 | 1.59×10¹² |
| 300 | 10¹⁸ | −0.196 | −749 | −733 | −732 | −733 | −780 | 5.31×10¹² |
| 300 | 3×10¹⁸ | −0.167 | −654 | −639 | −637 | −639 | −685 | 1.59×10¹³ |
| 300 | 10¹⁹ | −0.136 | −550 | −535 | −533 | −535 | −581 | 5.30×10¹³ |
| 300 | 3×10¹⁹ | −0.108 | −455 | −441 | −439 | −440 | −487 | 1.58×10¹⁴ |
| 300 | 10²⁰ | −0.076 | −351 | −338 | −335 | −337 | −383 | 5.18×10¹⁴ |
| 300 | 3×10²⁰ | −0.045 | −255 | −247 | −240 | −245 | −288 | 1.47×10¹⁵ |
| 300 | 10²¹ | −0.005 | −145 | −163 | −136 | −154 | −184 | 4.25×10¹⁵ |
| 600 | 10¹⁷ | −0.530 | −1010 | −982 | −961 | −979 | −996 | 3.87×10¹¹ |
| 600 | 3×10¹⁷ | −0.473 | −915 | −888 | −867 | −884 | −901 | 1.16×10¹² |
| 600 | 10¹⁸ | −0.411 | −811 | −784 | −763 | −780 | −798 | 3.87×10¹² |
| 600 | 3×10¹⁸ | −0.354 | −717 | −689 | −668 | −686 | −703 | 1.16×10¹³ |
| 600 | 10¹⁹ | −0.292 | −613 | −586 | −564 | −582 | −599 | 3.86×10¹³ |
| 600 | 3×10¹⁹ | −0.235 | −518 | −491 | −470 | −487 | −504 | 1.16×10¹⁴ |
| 600 | 10²⁰ | −0.172 | −415 | −387 | −365 | −383 | −400 | 3.83×10¹⁴ |
| 600 | 3×10²⁰ | −0.112 | −321 | −292 | −269 | −288 | −304 | 1.13×10¹⁵ |
| 600 | 10²¹ | −0.040 | −224 | −185 | −160 | −181 | −194 | 3.56×10¹⁵ |
| 900 | 10¹⁷ | −0.814 | −1203 | −991 | −980 | −1007 | −1020 | 3.19×10¹¹ |
| 900 | 3×10¹⁷ | −0.728 | −1108 | −897 | −885 | −912 | −925 | 9.58×10¹¹ |
| 900 | 10¹⁸ | −0.635 | −1005 | −793 | −782 | −809 | −821 | 3.19×10¹² |
| 900 | 3×10¹⁸ | −0.550 | −910 | −698 | −687 | −714 | −727 | 9.58×10¹² |
| 900 | 10¹⁹ | −0.456 | −806 | −595 | −583 | −610 | −623 | 3.19×10¹³ |
| 900 | 3×10¹⁹ | −0.371 | −712 | −500 | −488 | −515 | −528 | 9.56×10¹³ |
| 900 | 10²⁰ | −0.276 | −610 | −395 | −384 | −412 | −424 | 3.17×10¹⁴ |
| 900 | 3×10²⁰ | −0.188 | −520 | −299 | −288 | −316 | −329 | 9.38×10¹⁴ |
| 900 | 10²¹ | −0.084 | −431 | −190 | −181 | −212 | −223 | 2.97×10¹⁵ |

With four different tenths of the k-points left out of the fit, the mean S at 300 K and 10¹⁹ electrons per cm³ is −535.0, −534.9, −534.9 and −534.9.

### Limits

The error bar on a Seebeck coefficient from the bands alone is its largest change when a tenth of the k-points is left out of the fit. That covers the sampling alone, and not the functional or the model. Spin–orbit coupling is left out of S11, though heavy elements make up much of a band edge in the run that relaxed the cell, so that side's mass is uncertain. U − J is 5.3 eV on Np f, as fixed by matching HSE06's gap in this compound. The moments were started opposed, as in the lowest of the calculated orders that fit this cell, and the cell ended with 3.0 μB. That state is kept at every temperature. That parts the two spins' edges by 29 meV for holes and 91 meV for electrons. Once heat disorders the moments both spins would count alike, which can double a band's effective density of states and add up to (k/e) ln 2 to the size of its Seebeck coefficient. Spin–orbit coupling is left out, though it's strong in the open f shell of Np. So the moments are of spin alone, and wherever f states carry the current these values may be off by far more than their error bars. Any open shell's filling is the one in which the run settled, and wasn't compared with others. These Seebeck coefficients rest on that run's bands, so they're less sure than their bars. No power factor is given. Moments that heat has disordered would scatter the carriers and change their bands, which this calculation leaves out. The holes are so heavy that they may hop, and the Seebeck coefficient of a band then doesn't apply. The electrons are so heavy that they may hop, and the Seebeck coefficient of a band then doesn't apply. The bands are taken as rigid, and as they are at 0 K. Whether the crystal can be doped so far, or survives these temperatures, isn't decided here.
